# Absorption with the atoms in motion: BaSr2Br3Cl3, polymorph F1

The nominal charges in BaSr2Br3Cl3 are Ba +2, Sr +2, Br -1 and Cl -1.

## Absorption with the atoms in motion, of BaSr2Br3Cl3 in polymorph F1

Structure: F1-22 (P1), 36 atoms, which stands for 92% of the polymorph's weight at 300 K; these results are for that ordering alone

Displacing a supercell's atoms lets light drive transitions that the static crystal forbids, by momentum or by symmetry, and it shifts and smears the allowed ones. So the independent-particle spectrum of the main supercell of 72 atoms, from the calculation of the gap against temperature, is compared at rest and as displaced for 300 K. Each is VASP's, in r²SCAN+rVV10 at the held density, on a 2×2×2 mesh of 4 distinct wave vectors, with Gaussians of 0.1 eV. It is used up to 7.11 eV, within which the empty bands cover every transition. The density comes from one wave vector and the mesh need not have the crystal's symmetry, so directions that should be alike can differ a little.

### At rest

The least gap on the mesh is 5.3017 eV. VASP printed these diagonal components:

```
  frequency dependent IMAGINARY DIELECTRIC FUNCTION (independent particle, no local field effects) density-density
     E(ev)      X         Y         Z
    4.500000    0.000000    0.000000    0.000000
    4.600000    0.000000    0.000000    0.000000
    4.700000    0.000000    0.000000    0.000000
    4.800000    0.000000    0.000000    0.000000
    4.900000    0.000000    0.000000    0.000000
    5.000000    0.000000    0.000000    0.000000
    5.100000    0.000009    0.000071    0.000018
    5.200000    0.000388    0.003620    0.000924
    5.300000    0.002675    0.026443    0.007422
    5.400000    0.006479    0.046400    0.019380
    5.500000    0.014929    0.073888    0.040143
    5.600000    0.052826    0.045275    0.058271
    5.700000    0.143131    0.055870    0.086153
    5.800000    0.251553    0.354678    0.145581
    5.900000    0.527566    0.786740    0.434855
    6.000000    0.689396    0.833223    0.791735
    6.100000    0.686740    0.908749    1.103972
    6.200000    0.951345    1.278071    1.354306
    6.300000    1.627098    1.719428    1.646730
    6.400000    2.426976    1.889370    1.991179
    6.500000    2.688530    2.358514    2.422718
    6.600000    2.969612    3.224585    3.089772
    6.700000    3.855597    4.208472    3.936007
    6.800000    4.630732    5.052587    5.174583
    6.900000    5.651859    5.556350    6.362476
    7.000000    6.511000    5.846614    6.940857
    7.100000    6.750183    6.136628    7.103727
```

### At 300 K, pattern 1, forward

The least gap on the mesh is 5.1393 eV. VASP printed these diagonal components:

```
  frequency dependent IMAGINARY DIELECTRIC FUNCTION (independent particle, no local field effects) density-density
     E(ev)      X         Y         Z
    4.500000    0.000000    0.000000    0.000000
    4.600000    0.000000    0.000000    0.000000
    4.700000    0.000000    0.000000    0.000000
    4.800000    0.000000    0.000000    0.000000
    4.900000    0.000002    0.000009    0.000002
    5.000000    0.000165    0.000864    0.000150
    5.100000    0.002460    0.013027    0.002405
    5.200000    0.010227    0.038213    0.013246
    5.300000    0.021938    0.052876    0.027075
    5.400000    0.038860    0.054489    0.034127
    5.500000    0.067005    0.098644    0.060870
    5.600000    0.175252    0.269230    0.171026
    5.700000    0.350598    0.434253    0.374151
    5.800000    0.505740    0.589958    0.569330
    5.900000    0.661786    0.785214    0.727667
    6.000000    0.866744    1.063149    0.899348
    6.100000    1.169448    1.378966    1.254638
    6.200000    1.569850    1.583638    1.631546
    6.300000    1.964311    1.915760    1.967973
    6.400000    2.334571    2.206304    2.509910
    6.500000    2.933209    2.762378    3.185169
    6.600000    3.598152    3.629809    3.855765
    6.700000    4.058964    4.381931    4.435635
    6.800000    4.566479    4.803937    4.825098
    6.900000    5.270652    5.078611    5.329247
    7.000000    5.711123    5.461829    6.029778
    7.100000    6.151795    5.868408    6.405759
```

### At 300 K, pattern 1, reversed

The least gap on the mesh is 5.0995 eV. VASP printed these diagonal components:

```
  frequency dependent IMAGINARY DIELECTRIC FUNCTION (independent particle, no local field effects) density-density
     E(ev)      X         Y         Z
    4.500000    0.000000    0.000000    0.000000
    4.600000    0.000000    0.000000    0.000000
    4.700000    0.000000    0.000000    0.000000
    4.800000    0.000000    0.000000    0.000000
    4.900000    0.000021    0.000034    0.000022
    5.000000    0.000587    0.001552    0.000806
    5.100000    0.002817    0.011508    0.005385
    5.200000    0.005894    0.032918    0.015818
    5.300000    0.013085    0.055598    0.032587
    5.400000    0.029686    0.056893    0.047415
    5.500000    0.064553    0.095374    0.062219
    5.600000    0.143702    0.228485    0.143345
    5.700000    0.299028    0.416772    0.332964
    5.800000    0.522180    0.632851    0.549726
    5.900000    0.727308    0.872674    0.822973
    6.000000    0.957765    1.075851    1.087696
    6.100000    1.210915    1.263276    1.283921
    6.200000    1.604276    1.507600    1.555101
    6.300000    2.069234    1.876532    1.964534
    6.400000    2.491596    2.335637    2.438296
    6.500000    2.997987    2.833979    2.951100
    6.600000    3.712530    3.351678    3.609881
    6.700000    4.298069    4.155203    4.329721
    6.800000    4.957813    4.807351    5.029449
    6.900000    5.454195    5.244844    5.644455
    7.000000    5.742199    5.722031    6.088584
    7.100000    6.119417    5.955163    6.320214
```

### At 300 K, pattern 2, forward

The least gap on the mesh is 5.1097 eV. VASP printed these diagonal components:

```
  frequency dependent IMAGINARY DIELECTRIC FUNCTION (independent particle, no local field effects) density-density
     E(ev)      X         Y         Z
    4.500000    0.000000    0.000000    0.000000
    4.600000    0.000000    0.000000    0.000000
    4.700000    0.000000    0.000000    0.000000
    4.800000    0.000000    0.000000    0.000000
    4.900000    0.000002    0.000028    0.000013
    5.000000    0.000155    0.001627    0.000695
    5.100000    0.001976    0.015486    0.006291
    5.200000    0.007740    0.041935    0.019167
    5.300000    0.018720    0.054633    0.030400
    5.400000    0.042929    0.056866    0.044950
    5.500000    0.105506    0.159041    0.088813
    5.600000    0.212611    0.336333    0.178442
    5.700000    0.351075    0.545640    0.365751
    5.800000    0.574666    0.739684    0.601883
    5.900000    0.750605    0.856539    0.851411
    6.000000    0.899915    1.060369    1.066929
    6.100000    1.174344    1.297204    1.316817
    6.200000    1.565750    1.600724    1.683468
    6.300000    1.953231    1.920085    2.107307
    6.400000    2.454832    2.417237    2.433100
    6.500000    2.960945    3.061719    2.881620
    6.600000    3.551460    3.563829    3.712520
    6.700000    4.189888    4.304574    4.555108
    6.800000    4.776630    4.828304    5.111907
    6.900000    5.426782    5.154619    5.606709
    7.000000    6.005506    5.505285    5.979956
    7.100000    6.369950    5.708852    6.219288
```

### At 300 K, pattern 2, reversed

The least gap on the mesh is 5.0958 eV. VASP printed these diagonal components:

```
  frequency dependent IMAGINARY DIELECTRIC FUNCTION (independent particle, no local field effects) density-density
     E(ev)      X         Y         Z
    4.500000    0.000000    0.000000    0.000000
    4.600000    0.000000    0.000000    0.000000
    4.700000    0.000000    0.000000    0.000000
    4.800000    0.000000    0.000000    0.000000
    4.900000    0.000023    0.000048    0.000031
    5.000000    0.000780    0.001985    0.001250
    5.100000    0.004332    0.012872    0.008643
    5.200000    0.007755    0.028198    0.019481
    5.300000    0.018228    0.045189    0.029631
    5.400000    0.045198    0.061941    0.045843
    5.500000    0.086556    0.132292    0.099633
    5.600000    0.184696    0.271187    0.203992
    5.700000    0.353412    0.489316    0.393672
    5.800000    0.582196    0.698816    0.613996
    5.900000    0.727709    0.795469    0.800886
    6.000000    0.841336    1.006248    1.071296
    6.100000    1.134716    1.249349    1.330947
    6.200000    1.518103    1.523511    1.687375
    6.300000    1.998646    1.880173    2.103299
    6.400000    2.583029    2.440499    2.551327
    6.500000    3.073771    3.118000    3.238057
    6.600000    3.612292    3.598702    3.874651
    6.700000    4.295087    4.053912    4.394215
    6.800000    4.878309    4.724759    4.989001
    6.900000    5.436042    5.240352    5.565094
    7.000000    5.830396    5.649843    5.971130
    7.100000    6.149124    5.733522    6.124819
```

### The onset and the weight

VASP's data file has the same curves more finely. Averaged over the three directions, over steps of 0.02 eV, and over each pair of arrangements, they are:

```
E (eV), at rest, pattern 1, pattern 2
4.92 0.0000 0.0000 0.0001
4.94 0.0000 0.0001 0.0002
4.96 0.0000 0.0002 0.0003
4.98 0.0000 0.0004 0.0006
5.00 0.0000 0.0007 0.0011
5.02 0.0000 0.0012 0.0019
5.04 0.0000 0.0020 0.0030
5.06 0.0000 0.0031 0.0044
5.08 0.0000 0.0045 0.0062
5.10 0.0000 0.0063 0.0083
5.12 0.0001 0.0084 0.0105
5.14 0.0002 0.0108 0.0129
5.16 0.0005 0.0135 0.0154
5.18 0.0009 0.0163 0.0180
5.20 0.0017 0.0194 0.0207
5.22 0.0029 0.0225 0.0235
5.24 0.0046 0.0256 0.0261
5.26 0.0068 0.0286 0.0286
5.28 0.0094 0.0314 0.0308
5.30 0.0122 0.0338 0.0328
5.32 0.0148 0.0360 0.0348
5.34 0.0172 0.0378 0.0371
5.36 0.0194 0.0395 0.0401
5.38 0.0216 0.0414 0.0442
5.40 0.0241 0.0436 0.0497
5.42 0.0273 0.0466 0.0572
5.44 0.0311 0.0507 0.0670
5.46 0.0353 0.0564 0.0793
5.48 0.0395 0.0643 0.0944
5.50 0.0429 0.0750 0.1121
5.52 0.0453 0.0893 0.1323
5.54 0.0467 0.1077 0.1545
5.56 0.0478 0.1306 0.1784
5.58 0.0493 0.1578 0.2039
5.60 0.0523 0.1887 0.2314
5.62 0.0571 0.2223 0.2614
5.64 0.0639 0.2577 0.2947
5.66 0.0725 0.2940 0.3317
5.68 0.0829 0.3308 0.3726
5.70 0.0953 0.3680 0.4166
5.72 0.1110 0.4057 0.4625
5.74 0.1324 0.4439 0.5088
5.76 0.1617 0.4827 0.5537
5.78 0.2010 0.5220 0.5960
5.80 0.2512 0.5617 0.6350
5.82 0.3112 0.6017 0.6706
5.84 0.3782 0.6421 0.7034
5.86 0.4486 0.6830 0.7346
5.88 0.5179 0.7244 0.7655
5.90 0.5826 0.7663 0.7972
5.92 0.6395 0.8088 0.8308
5.94 0.6867 0.8522 0.8668
5.96 0.7236 0.8968 0.9056
5.98 0.7509 0.9433 0.9471
6.00 0.7712 0.9919 0.9912
6.02 0.7883 1.0428 1.0378
6.04 0.8065 1.0955 1.0868
6.06 0.8300 1.1496 1.1383
6.08 0.8611 1.2045 1.1928
6.10 0.9003 1.2603 1.2508
6.12 0.9467 1.3174 1.3129
6.14 0.9992 1.3767 1.3791
6.16 1.0574 1.4393 1.4490
6.18 1.1222 1.5055 1.5218
6.20 1.1952 1.5755 1.5966
6.22 1.2772 1.6489 1.6725
6.24 1.3678 1.7248 1.7497
6.26 1.4647 1.8023 1.8284
6.28 1.5646 1.8808 1.9096
6.30 1.6642 1.9598 1.9940
6.32 1.7611 2.0396 2.0824
6.34 1.8539 2.1209 2.1750
6.36 1.9418 2.2049 2.2721
6.38 2.0246 2.2930 2.3739
6.40 2.1023 2.3864 2.4803
6.42 2.1759 2.4860 2.5909
6.44 2.2481 2.5920 2.7048
6.46 2.3221 2.7039 2.8211
6.48 2.4020 2.8215 2.9383
6.50 2.4906 2.9443 3.0557
6.52 2.5894 3.0722 3.1729
6.54 2.6989 3.2052 3.2902
6.56 2.8191 3.3429 3.4087
6.58 2.9509 3.4840 3.5292
6.60 3.0956 3.6262 3.6524
6.62 3.2546 3.7667 3.7787
6.64 3.4278 3.9029 3.9075
6.66 3.6128 4.0332 4.0381
6.68 3.8052 4.1574 4.1690
6.70 3.9999 4.2763 4.2986
6.72 4.1930 4.3915 4.4252
6.74 4.3831 4.5041 4.5475
6.76 4.5715 4.6150 4.6647
6.78 4.7608 4.7241 4.7767
6.80 4.9528 4.8316 4.8847
6.82 5.1471 4.9370 4.9899
6.84 5.3400 5.0403 5.0940
6.86 5.5260 5.1414 5.1981
6.88 5.6992 5.2402 5.3021
6.90 5.8558 5.3369 5.4047
6.92 5.9954 5.4316 5.5039
6.94 6.1201 5.5245 5.5972
6.96 6.2333 5.6159 5.6822
6.98 6.3373 5.7054 5.7576
7.00 6.4321 5.7924 5.8231
7.02 6.5146 5.8755 5.8795
7.04 6.5806 5.9530 5.9285
7.06 6.6269 6.0231 5.9720
7.08 6.6531 6.0844 6.0122
```

Each is summed from zero, a row standing for 0.01 eV on either side, and the table gives the photon energy by which the area reaches each value. Areas are used since the mesh leaves spikes in the curve itself.

| Area under ε₂ from zero (eV) | Reached at rest by (eV) | At 300 K, pattern 1 (eV) | At 300 K, pattern 2 (eV) | Shift (meV) |
| --- | --- | --- | --- | --- |
| 0.01 | 5.589 | 5.440 | 5.427 | −156 ± 7 |
| 0.03 | 5.787 | 5.620 | 5.587 | −184 ± 17 |
| 0.1 | 5.940 | 5.800 | 5.771 | −155 ± 14 |
| 0.3 | 6.174 | 6.044 | 6.021 | −142 ± 11 |
| 1 | 6.542 | 6.440 | 6.426 | −109 ± 7 |
| 3 | 6.980 | 6.927 | 6.915 | −59 ± 6 |

The area in each window, in eV, shows how the motion changes the absorption there.

| Window (eV) | At rest | At 300 K |
| --- | --- | --- |
| 5.0 to 5.5 | 0.0058 | 0.0149 ± 0.0012 |
| 5.5 to 6.0 | 0.1383 | 0.2512 ± 0.0109 |
| 6.0 to 6.5 | 0.7462 | 0.9218 ± 0.0098 |
| 6.5 to 7.0 | 2.2366 | 2.2579 ± 0.0124 |

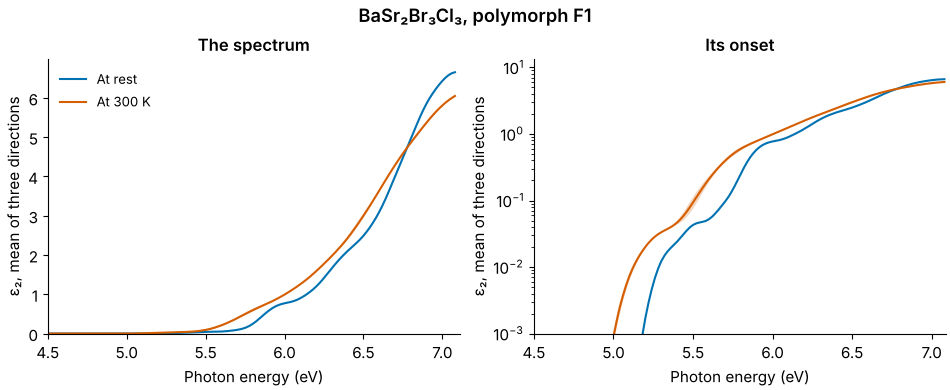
The imaginary part of the permittivity in a supercell of 72 atoms, at rest and displaced as at 300 K, on a linear and a logarithmic scale. The shading spans the two pairs of arrangements. Both curves have the same Gaussian smearing of 0.1 eV.

### Limits

The mesh's least gap at rest is 5.30 eV, against 5.04 eV at the wave vectors where the gap's shift is followed. A mesh this coarse can leave false peaks in either curve, and no finer one was tried.

The smallest areas can follow the smearing's tail and each arrangement's outermost levels, whose least gaps on the mesh are 5.14, 5.10, 5.11 and 5.10 eV. Those depend on the supercell's size, so these shifts aren't the gap's.

Electrons and holes don't interact, the gap is that of r²SCAN+rVV10, and spin–orbit coupling, thermal expansion and polar waves longer than the supercell are left out.

The bars are half the difference between two pairs of arrangements, and at least one in the last digit. They cover sampling alone, and two pairs can agree by chance.

The displacements are those of PET-MAD's harmonic phonons, and DFT's restoring work on them is 1.06 times the harmonic one.

### Wall time and hardware

VASP, r²SCAN+rVV10, self-consistent density and optical spectrum of a supercell of 72 atoms: a median of 10 min of wall time each (10 to 25 over 5 runs, to the nearest minute), on 60 virtual x86-64 CPUs of shared hosts, with one rank on each or on every other one
